# The melt: density, structure, diffusion and viscosity: Na4Tl2Zn12Ag3Hg3Au36, polymorph F1

The nominal charges in Na4Tl2Zn12Ag3Hg3Au36 are Na +1, Tl +1, Zn +2, Ag +1, Hg +1 and Au -1.

Classical molecular dynamics of the melt in a learned interatomic potential, with diffusion from mean squared displacements and viscosity from the Green–Kubo relation. A melt has no memory of a polymorph, so this holds for the composition. The box holds 480 atoms for 82 ps, so the melt cannot part into two liquids or lose a gas as a real one might, and diffusion in so small a box is somewhat too slow. The nuclei are classical, and the potential has no explicit electrons.

A box of 480 atoms was melted at 1473 K and drawn out into a cube. Copies were run at 1.05, 1.2 and 1.35 times 950 K, from which a slab of polymorph F1 showed signs of melting beside its melt in the runs on the crystal. The melting point may lie well below that. Each settled for 12 ps and was measured for 20 ps at zero pressure, and then ran for 50 ps at its mean volume with a weak thermostat. The time step was 3 fs.

A run is left out if it swelled to over 2.5 times the volume of the crystal at rest, as when something boils off, or if its volume drifted steadily by over 6% from the first three tenths of the measured stretch to the last three. So is any run hotter than one that swelled.

| T (K) | Volume over the crystal's | Drift (%) | Kept |
| --- | --- | --- | --- |
| 1000 | 1.15 ± 0.01 | -0.2 | yes |
| 1140 | 1.16 ± 0.01 | -0.1 | yes |
| 1280 | 1.18 ± 0.01 | -0.1 | yes |

## Density and heat capacity

The enthalpy is measured from the crystal at rest, whose volume is 16.70 Å³ per atom. Errors are from five blocks, and are doubled, since a melt's blocks are correlated. The density is 1.66054 × 155.024/V, where 155.024 is the mean atomic mass.

| T set (K) | T found (K) | Enthalpy (meV/atom) | V (Å³/atom) | Density (g/cm³) |
| --- | --- | --- | --- | --- |
| 1000 | 1004 | 370.2 ± 5.2 | 19.13 ± 0.03 | 13.453 ± 0.021 |
| 1140 | 1145 | 419.3 ± 2.9 | 19.45 ± 0.02 | 13.238 ± 0.016 |
| 1280 | 1273 | 460.9 ± 3.9 | 19.64 ± 0.04 | 13.108 ± 0.025 |

A melt that is still settling, or boiling, shows a drift. These are successive tenths of each measured stretch, as the enthalpy and V.

| Tenth | 1000 K | 1140 K | 1280 K |
| --- | --- | --- | --- |
| 1 | 371.4, 19.14 | 413.8, 19.42 | 457.0, 19.57 |
| 2 | 369.0, 19.14 | 421.2, 19.40 | 469.8, 19.71 |
| 3 | 380.3, 19.25 | 419.5, 19.49 | 479.1, 19.73 |
| 4 | 371.9, 19.12 | 425.8, 19.45 | 455.0, 19.65 |
| 5 | 364.7, 19.12 | 425.6, 19.46 | 458.9, 19.55 |
| 6 | 366.7, 19.08 | 420.4, 19.48 | 457.3, 19.59 |
| 7 | 361.7, 19.10 | 417.0, 19.49 | 455.3, 19.65 |
| 8 | 364.5, 19.11 | 414.9, 19.41 | 457.1, 19.65 |
| 9 | 372.8, 19.13 | 417.4, 19.44 | 458.7, 19.64 |
| 10 | 378.7, 19.16 | 417.2, 19.43 | 460.3, 19.65 |

A straight line's slope is Σ (T − T̄) y / Σ (T − T̄)², with the temperatures found, and its error is from the points' errors or their scatter, whichever is larger. With y = ln V the expansion is 3.51/36209 = 97 ± 11 × 10⁻⁶/K, and with y the enthalpy the heat capacity is 12214/36209 = 0.3373 meV/K per atom, or 3.91 ± 0.28 k.

## Structure

g(r) is the density of one element's atoms at a distance r from another's, over their mean density. It was gathered in steps of 0.05 Å, and is printed in steps of 0.1 Å from the first that isn't empty.

At 1000 K:

| r (Å) | Na–Na | Na–Zn | Na–Ag | Na–Au | Na–Hg | Na–Tl | Zn–Zn | Zn–Ag | Zn–Au | Zn–Hg | Zn–Tl | Ag–Ag | Ag–Au | Ag–Hg | Ag–Tl | Au–Au | Au–Hg | Au–Tl | Hg–Hg | Hg–Tl | Tl–Tl |
| --- | --- | --- | --- | --- | --- | --- | --- | --- | --- | --- | --- | --- | --- | --- | --- | --- | --- | --- | --- | --- | --- |
| 2.15 | 0 | 0 | 0 | 0 | 0 | 0 | 0.01 | 0 | 0 | 0 | 0 | 0 | 0 | 0 | 0 | 0 | 0 | 0 | 0 | 0 | 0 |
| 2.25 | 0 | 0 | 0 | 0 | 0 | 0 | 0.04 | 0.01 | 0.10 | 0 | 0 | 0 | 0 | 0 | 0 | 0 | 0 | 0 | 0 | 0 | 0 |
| 2.35 | 0.02 | 0.01 | 0.04 | 0.02 | 0 | 0 | 0.13 | 0.33 | 0.82 | 0.06 | 0 | 0.04 | 0.01 | 0.02 | 0 | 0.01 | 0.01 | 0 | 0 | 0 | 0 |
| 2.45 | 0.11 | 0.03 | 0.04 | 0.10 | 0.07 | 0 | 0.44 | 0.99 | 2.49 | 0.32 | 0.01 | 0.29 | 0.17 | 0.08 | 0.05 | 0.13 | 0.09 | 0.07 | 0 | 0 | 0 |
| 2.55 | 0.34 | 0.12 | 0.33 | 0.37 | 0.25 | 0.07 | 0.83 | 1.85 | 3.99 | 0.80 | 0.23 | 0.74 | 1.00 | 0.60 | 0.48 | 0.88 | 0.69 | 0.40 | 0.34 | 0.02 | 0 |
| 2.65 | 0.39 | 0.31 | 0.69 | 0.97 | 0.83 | 0.43 | 1.09 | 2.42 | 4.22 | 1.20 | 0.35 | 1.82 | 2.49 | 1.61 | 0.87 | 2.26 | 1.85 | 1.21 | 0.99 | 0.30 | 0.06 |
| 2.75 | 0.64 | 0.52 | 1.16 | 1.72 | 1.65 | 0.99 | 1.22 | 2.33 | 3.52 | 1.36 | 0.68 | 3.10 | 3.38 | 2.70 | 2.29 | 3.17 | 2.85 | 2.03 | 1.85 | 0.91 | 0.24 |
| 2.85 | 0.81 | 0.92 | 1.61 | 2.23 | 2.51 | 1.60 | 1.36 | 2.28 | 2.61 | 1.68 | 0.81 | 3.22 | 3.45 | 2.46 | 2.38 | 3.02 | 2.87 | 2.54 | 2.04 | 1.84 | 1.00 |
| 2.95 | 0.86 | 1.15 | 1.69 | 2.58 | 3.05 | 2.31 | 1.30 | 1.89 | 1.90 | 1.48 | 0.95 | 2.47 | 2.83 | 2.46 | 2.44 | 2.38 | 2.55 | 2.38 | 2.64 | 2.37 | 1.65 |
| 3.05 | 1.50 | 1.38 | 1.84 | 2.46 | 3.24 | 3.28 | 1.22 | 1.58 | 1.41 | 1.36 | 0.99 | 2.07 | 2.20 | 1.87 | 2.27 | 1.76 | 2.02 | 2.21 | 2.15 | 2.89 | 2.69 |
| 3.15 | 1.86 | 1.43 | 1.89 | 2.20 | 3.41 | 3.55 | 1.05 | 1.22 | 1.04 | 1.21 | 1.13 | 1.61 | 1.60 | 1.42 | 1.74 | 1.30 | 1.58 | 1.75 | 1.91 | 2.26 | 2.91 |
| 3.25 | 1.52 | 1.45 | 1.59 | 1.97 | 3.03 | 3.27 | 0.89 | 1.06 | 0.84 | 1.10 | 0.93 | 1.23 | 1.26 | 1.24 | 1.45 | 0.97 | 1.14 | 1.38 | 1.93 | 2.54 | 3.53 |
| 3.35 | 1.77 | 1.35 | 1.42 | 1.61 | 2.64 | 3.38 | 0.89 | 0.94 | 0.69 | 0.84 | 0.94 | 0.88 | 0.99 | 0.95 | 1.40 | 0.78 | 0.97 | 1.16 | 1.33 | 1.95 | 3.01 |
| 3.45 | 1.60 | 1.32 | 1.33 | 1.37 | 1.96 | 2.81 | 0.87 | 0.81 | 0.60 | 0.88 | 0.92 | 0.76 | 0.78 | 0.76 | 1.17 | 0.68 | 0.80 | 0.97 | 1.43 | 2.23 | 3.18 |
| 3.55 | 1.66 | 1.06 | 1.03 | 1.13 | 1.50 | 2.28 | 0.79 | 0.71 | 0.52 | 0.84 | 0.84 | 0.81 | 0.67 | 0.74 | 1.00 | 0.59 | 0.70 | 0.81 | 1.38 | 1.83 | 2.54 |
| 3.65 | 1.56 | 1.06 | 1.01 | 1.00 | 1.44 | 1.90 | 0.80 | 0.60 | 0.51 | 0.78 | 0.75 | 0.73 | 0.62 | 0.77 | 1.00 | 0.56 | 0.61 | 0.76 | 0.96 | 1.60 | 2.81 |
| 3.75 | 1.24 | 0.90 | 0.82 | 0.83 | 1.08 | 1.89 | 0.84 | 0.64 | 0.50 | 0.68 | 0.69 | 0.55 | 0.56 | 0.70 | 1.03 | 0.55 | 0.63 | 0.70 | 1.12 | 1.53 | 2.53 |
| 3.85 | 0.98 | 0.84 | 0.63 | 0.73 | 0.95 | 1.54 | 0.82 | 0.60 | 0.50 | 0.70 | 0.75 | 0.35 | 0.52 | 0.46 | 0.79 | 0.55 | 0.57 | 0.65 | 0.99 | 1.32 | 1.55 |
| 3.95 | 0.80 | 0.80 | 0.57 | 0.68 | 0.87 | 1.25 | 0.81 | 0.63 | 0.53 | 0.71 | 0.71 | 0.49 | 0.52 | 0.60 | 0.56 | 0.59 | 0.59 | 0.61 | 0.79 | 1.12 | 1.67 |
| 4.05 | 0.88 | 0.76 | 0.53 | 0.62 | 0.69 | 1.04 | 0.88 | 0.67 | 0.57 | 0.68 | 0.64 | 0.43 | 0.56 | 0.52 | 0.57 | 0.61 | 0.61 | 0.60 | 0.80 | 1.00 | 1.51 |
| 4.15 | 0.74 | 0.64 | 0.54 | 0.57 | 0.68 | 0.82 | 0.94 | 0.73 | 0.60 | 0.73 | 0.71 | 0.57 | 0.55 | 0.49 | 0.63 | 0.67 | 0.62 | 0.59 | 0.64 | 1.16 | 1.12 |
| 4.25 | 0.59 | 0.73 | 0.47 | 0.54 | 0.56 | 0.86 | 1.00 | 0.76 | 0.68 | 0.76 | 0.73 | 0.44 | 0.61 | 0.66 | 0.65 | 0.73 | 0.65 | 0.62 | 0.91 | 0.88 | 0.95 |
| 4.35 | 0.75 | 0.75 | 0.58 | 0.56 | 0.61 | 0.63 | 1.12 | 0.86 | 0.76 | 0.83 | 0.75 | 0.75 | 0.69 | 0.48 | 0.64 | 0.82 | 0.71 | 0.66 | 0.78 | 0.84 | 1.12 |
| 4.45 | 0.59 | 0.77 | 0.53 | 0.59 | 0.49 | 0.64 | 1.17 | 0.90 | 0.87 | 0.86 | 0.69 | 0.54 | 0.78 | 0.63 | 0.69 | 0.90 | 0.77 | 0.65 | 0.77 | 0.98 | 0.88 |
| 4.55 | 0.52 | 0.81 | 0.55 | 0.62 | 0.53 | 0.76 | 1.23 | 1.03 | 0.95 | 0.86 | 0.73 | 0.83 | 0.87 | 0.79 | 0.70 | 1.00 | 0.83 | 0.74 | 0.73 | 0.90 | 0.76 |
| 4.65 | 0.59 | 0.91 | 0.68 | 0.68 | 0.53 | 0.68 | 1.28 | 1.08 | 1.06 | 1.02 | 0.83 | 1.12 | 0.93 | 0.81 | 0.69 | 1.08 | 0.87 | 0.76 | 0.92 | 0.98 | 1.13 |
| 4.75 | 0.67 | 1.03 | 0.75 | 0.77 | 0.68 | 0.67 | 1.30 | 1.13 | 1.15 | 1.14 | 0.89 | 1.29 | 1.02 | 0.81 | 0.72 | 1.16 | 0.98 | 0.85 | 1.04 | 1.00 | 0.76 |
| 4.85 | 0.83 | 1.02 | 0.85 | 0.84 | 0.82 | 0.75 | 1.32 | 1.24 | 1.22 | 1.19 | 0.87 | 1.26 | 1.17 | 0.94 | 1.07 | 1.22 | 1.05 | 0.90 | 0.86 | 1.10 | 0.92 |
| 4.95 | 0.72 | 1.14 | 0.86 | 0.93 | 0.84 | 0.81 | 1.29 | 1.28 | 1.24 | 1.30 | 1.03 | 1.21 | 1.21 | 1.14 | 0.96 | 1.28 | 1.12 | 0.96 | 1.03 | 0.98 | 0.95 |
| 5.05 | 1.00 | 1.11 | 1.10 | 1.00 | 0.87 | 0.98 | 1.34 | 1.27 | 1.29 | 1.21 | 1.08 | 1.58 | 1.26 | 1.11 | 1.12 | 1.31 | 1.18 | 1.04 | 1.10 | 1.15 | 0.76 |
| 5.15 | 1.10 | 1.21 | 1.12 | 1.08 | 0.98 | 0.95 | 1.28 | 1.30 | 1.32 | 1.29 | 1.11 | 1.38 | 1.32 | 1.20 | 1.14 | 1.31 | 1.16 | 1.14 | 1.11 | 1.47 | 1.07 |
| 5.25 | 1.26 | 1.20 | 1.22 | 1.12 | 1.14 | 1.09 | 1.24 | 1.19 | 1.29 | 1.28 | 1.14 | 1.50 | 1.35 | 1.36 | 1.14 | 1.30 | 1.21 | 1.14 | 1.03 | 1.21 | 1.06 |
| 5.35 | 1.33 | 1.24 | 1.20 | 1.19 | 1.14 | 1.04 | 1.13 | 1.20 | 1.25 | 1.28 | 1.10 | 1.40 | 1.35 | 1.24 | 1.28 | 1.29 | 1.24 | 1.17 | 1.06 | 1.41 | 1.16 |
| 5.45 | 1.42 | 1.22 | 1.31 | 1.21 | 1.26 | 1.20 | 1.11 | 1.16 | 1.19 | 1.20 | 1.17 | 1.47 | 1.30 | 1.16 | 1.15 | 1.25 | 1.21 | 1.20 | 1.03 | 1.39 | 1.23 |
| 5.55 | 1.42 | 1.15 | 1.27 | 1.20 | 1.22 | 1.27 | 1.00 | 1.08 | 1.13 | 1.11 | 1.10 | 1.29 | 1.23 | 1.13 | 1.37 | 1.16 | 1.21 | 1.18 | 0.95 | 1.28 | 1.14 |
| 5.65 | 1.49 | 1.11 | 1.33 | 1.18 | 1.16 | 1.27 | 0.91 | 1.02 | 1.04 | 1.10 | 1.11 | 1.28 | 1.18 | 1.09 | 1.14 | 1.08 | 1.12 | 1.17 | 0.92 | 1.39 | 1.35 |
| 5.75 | 1.34 | 1.09 | 1.14 | 1.19 | 1.21 | 1.21 | 0.89 | 0.94 | 0.97 | 0.98 | 0.98 | 1.22 | 1.06 | 0.98 | 1.22 | 0.99 | 1.08 | 1.14 | 0.87 | 1.18 | 1.18 |
| 5.85 | 1.31 | 1.00 | 1.23 | 1.12 | 1.21 | 1.12 | 0.82 | 0.87 | 0.91 | 1.03 | 0.98 | 0.89 | 0.99 | 1.19 | 1.09 | 0.93 | 1.00 | 1.05 | 0.82 | 1.24 | 1.27 |
| 5.95 | 1.45 | 0.96 | 1.09 | 1.12 | 1.12 | 1.08 | 0.80 | 0.88 | 0.87 | 0.88 | 0.93 | 1.10 | 0.88 | 0.95 | 0.94 | 0.87 | 0.98 | 1.02 | 0.82 | 1.41 | 1.17 |

At 1140 K:

| r (Å) | Na–Na | Na–Zn | Na–Ag | Na–Au | Na–Hg | Na–Tl | Zn–Zn | Zn–Ag | Zn–Au | Zn–Hg | Zn–Tl | Ag–Ag | Ag–Au | Ag–Hg | Ag–Tl | Au–Au | Au–Hg | Au–Tl | Hg–Hg | Hg–Tl | Tl–Tl |
| --- | --- | --- | --- | --- | --- | --- | --- | --- | --- | --- | --- | --- | --- | --- | --- | --- | --- | --- | --- | --- | --- |
| 2.15 | 0.02 | 0 | 0 | 0 | 0 | 0 | 0.02 | 0.01 | 0 | 0 | 0 | 0 | 0 | 0 | 0 | 0 | 0 | 0 | 0 | 0 | 0 |
| 2.25 | 0.07 | 0.01 | 0 | 0 | 0 | 0 | 0.05 | 0.04 | 0.14 | 0 | 0 | 0 | 0 | 0 | 0 | 0 | 0 | 0 | 0 | 0 | 0 |
| 2.35 | 0.04 | 0.01 | 0.04 | 0.02 | 0.01 | 0.02 | 0.22 | 0.40 | 0.95 | 0.06 | 0.02 | 0.04 | 0.02 | 0 | 0.03 | 0.01 | 0 | 0 | 0 | 0 | 0 |
| 2.45 | 0.11 | 0.05 | 0.15 | 0.13 | 0.10 | 0 | 0.52 | 1.00 | 2.62 | 0.33 | 0.11 | 0.30 | 0.19 | 0.15 | 0.05 | 0.19 | 0.14 | 0.06 | 0.07 | 0 | 0 |
| 2.55 | 0.21 | 0.21 | 0.43 | 0.52 | 0.52 | 0.07 | 0.88 | 1.57 | 3.79 | 0.78 | 0.23 | 1.12 | 1.17 | 0.92 | 0.33 | 1.02 | 0.77 | 0.42 | 0.18 | 0.05 | 0.07 |
| 2.65 | 0.53 | 0.35 | 0.95 | 1.01 | 0.83 | 0.31 | 1.20 | 2.29 | 3.94 | 1.17 | 0.51 | 2.57 | 2.44 | 1.69 | 0.73 | 2.30 | 2.00 | 1.25 | 0.46 | 0.49 | 0.06 |
| 2.75 | 0.57 | 0.64 | 1.43 | 1.70 | 1.69 | 0.84 | 1.35 | 2.19 | 3.23 | 1.45 | 0.77 | 2.81 | 3.23 | 2.89 | 1.71 | 3.04 | 2.74 | 2.12 | 1.13 | 1.16 | 0.30 |
| 2.85 | 0.82 | 1.02 | 1.80 | 2.19 | 2.50 | 1.44 | 1.32 | 2.11 | 2.46 | 1.46 | 0.93 | 2.58 | 3.17 | 3.06 | 2.04 | 2.87 | 2.84 | 2.53 | 1.70 | 1.92 | 0.90 |
| 2.95 | 1.10 | 1.15 | 2.06 | 2.44 | 2.88 | 1.86 | 1.37 | 1.60 | 1.85 | 1.47 | 1.05 | 2.05 | 2.65 | 3.08 | 1.56 | 2.29 | 2.50 | 2.39 | 1.59 | 2.25 | 2.15 |
| 3.05 | 1.32 | 1.53 | 2.14 | 2.36 | 3.18 | 2.71 | 1.28 | 1.46 | 1.37 | 1.20 | 1.14 | 2.01 | 2.14 | 2.32 | 1.67 | 1.73 | 2.00 | 2.11 | 1.16 | 2.63 | 2.36 |
| 3.15 | 1.24 | 1.54 | 1.86 | 2.21 | 2.94 | 2.75 | 1.10 | 1.22 | 1.09 | 1.03 | 1.09 | 1.35 | 1.53 | 2.20 | 1.53 | 1.29 | 1.57 | 1.77 | 1.31 | 2.93 | 3.00 |
| 3.25 | 1.39 | 1.49 | 1.99 | 1.90 | 2.60 | 2.58 | 1.05 | 1.08 | 0.86 | 1.04 | 1.07 | 1.10 | 1.24 | 1.45 | 1.18 | 1.00 | 1.23 | 1.47 | 1.06 | 2.33 | 3.16 |
| 3.35 | 1.44 | 1.32 | 1.72 | 1.67 | 2.31 | 2.50 | 1.01 | 0.85 | 0.74 | 0.77 | 0.91 | 1.07 | 0.99 | 1.37 | 1.07 | 0.80 | 1.02 | 1.21 | 1.28 | 2.40 | 3.09 |
| 3.45 | 1.34 | 1.29 | 1.49 | 1.40 | 2.08 | 2.42 | 0.94 | 0.76 | 0.64 | 0.78 | 0.89 | 1.15 | 0.80 | 1.05 | 1.09 | 0.67 | 0.85 | 1.11 | 1.23 | 2.27 | 2.74 |
| 3.55 | 1.15 | 1.19 | 1.33 | 1.20 | 2.02 | 1.88 | 0.88 | 0.77 | 0.56 | 0.73 | 0.86 | 0.60 | 0.73 | 1.03 | 1.12 | 0.61 | 0.70 | 0.94 | 0.97 | 2.15 | 2.25 |
| 3.65 | 0.98 | 1.13 | 0.99 | 1.02 | 1.43 | 1.85 | 0.81 | 0.64 | 0.58 | 0.71 | 0.79 | 0.53 | 0.65 | 0.81 | 0.79 | 0.57 | 0.69 | 0.81 | 1.02 | 1.86 | 2.26 |
| 3.75 | 0.92 | 0.98 | 0.92 | 0.84 | 1.29 | 1.48 | 0.82 | 0.65 | 0.53 | 0.68 | 0.76 | 0.65 | 0.57 | 0.86 | 0.69 | 0.57 | 0.63 | 0.77 | 0.90 | 1.46 | 1.91 |
| 3.85 | 0.84 | 0.91 | 0.79 | 0.82 | 1.11 | 1.25 | 0.87 | 0.66 | 0.54 | 0.62 | 0.70 | 0.48 | 0.56 | 0.88 | 0.68 | 0.59 | 0.60 | 0.77 | 0.88 | 1.53 | 1.79 |
| 3.95 | 0.71 | 0.88 | 0.76 | 0.71 | 0.96 | 0.98 | 0.85 | 0.60 | 0.56 | 0.69 | 0.62 | 0.52 | 0.57 | 0.76 | 0.49 | 0.61 | 0.61 | 0.70 | 0.79 | 1.42 | 1.46 |
| 4.05 | 0.61 | 0.77 | 0.69 | 0.64 | 0.80 | 0.86 | 0.86 | 0.58 | 0.61 | 0.63 | 0.67 | 0.46 | 0.58 | 0.64 | 0.44 | 0.63 | 0.65 | 0.67 | 0.72 | 1.17 | 1.28 |
| 4.15 | 0.59 | 0.72 | 0.62 | 0.60 | 0.63 | 0.84 | 0.94 | 0.70 | 0.63 | 0.67 | 0.65 | 0.54 | 0.60 | 0.61 | 0.57 | 0.70 | 0.68 | 0.68 | 0.68 | 0.98 | 1.28 |
| 4.25 | 0.42 | 0.77 | 0.64 | 0.60 | 0.66 | 0.68 | 1.04 | 0.79 | 0.69 | 0.74 | 0.72 | 0.64 | 0.63 | 0.76 | 0.50 | 0.74 | 0.68 | 0.67 | 0.77 | 0.90 | 1.06 |
| 4.35 | 0.55 | 0.81 | 0.68 | 0.62 | 0.64 | 0.69 | 1.06 | 0.80 | 0.75 | 0.73 | 0.73 | 0.54 | 0.72 | 0.89 | 0.51 | 0.83 | 0.70 | 0.73 | 0.57 | 1.02 | 0.77 |
| 4.45 | 0.55 | 0.81 | 0.65 | 0.61 | 0.76 | 0.71 | 1.12 | 0.87 | 0.86 | 0.77 | 0.75 | 0.70 | 0.77 | 0.68 | 0.57 | 0.90 | 0.76 | 0.71 | 0.81 | 0.66 | 0.85 |
| 4.55 | 0.53 | 0.93 | 0.77 | 0.67 | 0.60 | 0.63 | 1.22 | 0.97 | 0.95 | 0.83 | 0.83 | 0.67 | 0.85 | 0.84 | 0.65 | 0.98 | 0.80 | 0.78 | 0.97 | 0.85 | 0.84 |
| 4.65 | 0.57 | 0.96 | 0.76 | 0.69 | 0.73 | 0.66 | 1.25 | 1.06 | 1.04 | 0.94 | 0.86 | 0.88 | 0.92 | 0.85 | 0.68 | 1.07 | 0.89 | 0.78 | 1.08 | 0.94 | 0.93 |
| 4.75 | 0.52 | 0.96 | 0.79 | 0.76 | 0.70 | 0.71 | 1.27 | 1.13 | 1.11 | 1.06 | 0.93 | 0.93 | 1.05 | 1.09 | 0.52 | 1.14 | 0.93 | 0.87 | 1.07 | 0.84 | 0.93 |
| 4.85 | 0.73 | 1.03 | 0.89 | 0.84 | 0.79 | 0.65 | 1.31 | 1.14 | 1.16 | 1.08 | 0.93 | 0.79 | 1.08 | 1.20 | 0.70 | 1.21 | 1.02 | 0.90 | 1.00 | 0.96 | 0.84 |
| 4.95 | 0.82 | 1.09 | 0.99 | 0.93 | 0.81 | 0.70 | 1.28 | 1.24 | 1.24 | 1.15 | 1.05 | 1.14 | 1.18 | 1.12 | 0.86 | 1.24 | 1.08 | 0.97 | 1.00 | 1.05 | 1.10 |
| 5.05 | 0.76 | 1.17 | 1.16 | 1.03 | 0.90 | 0.82 | 1.29 | 1.32 | 1.27 | 1.20 | 1.17 | 0.95 | 1.26 | 1.28 | 0.96 | 1.28 | 1.13 | 1.04 | 1.10 | 1.08 | 1.04 |
| 5.15 | 1.05 | 1.18 | 1.11 | 1.07 | 0.85 | 0.85 | 1.27 | 1.28 | 1.28 | 1.21 | 1.13 | 1.07 | 1.28 | 1.36 | 0.98 | 1.28 | 1.20 | 1.08 | 1.15 | 1.22 | 0.96 |
| 5.25 | 1.02 | 1.17 | 1.32 | 1.15 | 0.97 | 0.98 | 1.19 | 1.27 | 1.29 | 1.22 | 1.17 | 0.99 | 1.28 | 1.28 | 0.90 | 1.28 | 1.25 | 1.14 | 1.30 | 1.00 | 1.26 |
| 5.35 | 1.28 | 1.20 | 1.24 | 1.15 | 1.18 | 1.04 | 1.15 | 1.23 | 1.24 | 1.23 | 1.11 | 1.16 | 1.29 | 1.47 | 1.10 | 1.26 | 1.21 | 1.17 | 1.28 | 1.30 | 1.05 |
| 5.45 | 1.29 | 1.21 | 1.24 | 1.17 | 1.11 | 1.05 | 1.06 | 1.21 | 1.18 | 1.15 | 1.18 | 1.09 | 1.25 | 1.46 | 1.06 | 1.22 | 1.21 | 1.21 | 1.16 | 1.18 | 1.20 |
| 5.55 | 1.46 | 1.17 | 1.32 | 1.20 | 1.08 | 1.31 | 1.01 | 1.18 | 1.10 | 1.09 | 1.11 | 1.11 | 1.20 | 1.28 | 0.93 | 1.14 | 1.14 | 1.17 | 1.32 | 1.32 | 1.23 |
| 5.65 | 1.38 | 1.13 | 1.36 | 1.21 | 1.18 | 1.19 | 0.91 | 1.10 | 1.02 | 1.06 | 1.07 | 1.02 | 1.14 | 1.37 | 1.02 | 1.08 | 1.14 | 1.14 | 1.16 | 1.20 | 1.42 |
| 5.75 | 1.42 | 1.15 | 1.31 | 1.17 | 1.19 | 1.20 | 0.91 | 1.02 | 0.96 | 1.02 | 1.04 | 0.93 | 1.09 | 1.11 | 0.95 | 1.00 | 1.06 | 1.12 | 1.06 | 1.17 | 1.41 |
| 5.85 | 1.31 | 1.06 | 1.14 | 1.15 | 1.14 | 1.09 | 0.87 | 0.93 | 0.92 | 0.92 | 1.03 | 0.92 | 1.02 | 1.07 | 1.01 | 0.94 | 1.03 | 1.06 | 1.18 | 1.10 | 1.29 |
| 5.95 | 1.21 | 1.03 | 1.20 | 1.08 | 1.13 | 1.35 | 0.86 | 0.91 | 0.90 | 0.95 | 0.95 | 0.85 | 0.94 | 1.19 | 0.98 | 0.89 | 0.96 | 1.03 | 1.01 | 1.02 | 1.38 |

At 1280 K:

| r (Å) | Na–Na | Na–Zn | Na–Ag | Na–Au | Na–Hg | Na–Tl | Zn–Zn | Zn–Ag | Zn–Au | Zn–Hg | Zn–Tl | Ag–Ag | Ag–Au | Ag–Hg | Ag–Tl | Au–Au | Au–Hg | Au–Tl | Hg–Hg | Hg–Tl | Tl–Tl |
| --- | --- | --- | --- | --- | --- | --- | --- | --- | --- | --- | --- | --- | --- | --- | --- | --- | --- | --- | --- | --- | --- |
| 2.15 | 0 | 0 | 0 | 0 | 0 | 0 | 0.01 | 0.01 | 0.01 | 0 | 0 | 0 | 0 | 0 | 0 | 0 | 0 | 0 | 0 | 0 | 0 |
| 2.25 | 0 | 0 | 0 | 0 | 0 | 0 | 0.08 | 0.05 | 0.19 | 0.02 | 0 | 0 | 0 | 0 | 0 | 0 | 0 | 0 | 0 | 0 | 0 |
| 2.35 | 0.02 | 0.02 | 0.04 | 0.03 | 0 | 0 | 0.27 | 0.52 | 1.08 | 0.08 | 0 | 0 | 0.04 | 0.02 | 0 | 0.02 | 0.01 | 0 | 0 | 0 | 0 |
| 2.45 | 0.11 | 0.09 | 0.17 | 0.16 | 0.06 | 0.04 | 0.63 | 1.14 | 2.57 | 0.37 | 0.07 | 0.37 | 0.30 | 0.10 | 0.10 | 0.25 | 0.15 | 0.12 | 0.03 | 0 | 0 |
| 2.55 | 0.28 | 0.24 | 0.40 | 0.55 | 0.43 | 0.18 | 0.91 | 1.97 | 3.71 | 0.90 | 0.23 | 1.03 | 1.15 | 0.82 | 0.40 | 1.13 | 0.85 | 0.50 | 0.16 | 0.07 | 0 |
| 2.65 | 0.36 | 0.41 | 0.59 | 1.09 | 0.93 | 0.44 | 1.22 | 2.29 | 3.65 | 1.23 | 0.48 | 2.30 | 2.44 | 1.90 | 1.05 | 2.32 | 2.05 | 1.40 | 1.31 | 0.35 | 0 |
| 2.75 | 0.67 | 0.67 | 0.95 | 1.75 | 1.78 | 1.26 | 1.40 | 2.44 | 3.12 | 1.47 | 0.81 | 2.41 | 3.12 | 2.25 | 1.79 | 2.89 | 2.73 | 2.21 | 1.71 | 0.87 | 0.24 |
| 2.85 | 1.01 | 1.03 | 1.49 | 2.17 | 2.18 | 1.79 | 1.33 | 2.19 | 2.36 | 1.47 | 1.03 | 3.24 | 2.97 | 2.62 | 2.43 | 2.74 | 2.75 | 2.46 | 2.24 | 1.44 | 0.68 |
| 2.95 | 1.17 | 1.20 | 1.64 | 2.42 | 2.72 | 2.39 | 1.27 | 1.89 | 1.78 | 1.37 | 1.23 | 2.15 | 2.69 | 2.12 | 2.49 | 2.22 | 2.44 | 2.30 | 2.38 | 1.98 | 0.90 |
| 3.05 | 1.14 | 1.39 | 1.37 | 2.31 | 2.86 | 2.93 | 1.22 | 1.55 | 1.36 | 1.24 | 1.12 | 2.03 | 2.18 | 1.74 | 2.12 | 1.67 | 2.06 | 2.10 | 2.20 | 1.83 | 1.39 |
| 3.15 | 1.09 | 1.47 | 1.65 | 2.21 | 3.01 | 2.75 | 1.15 | 1.49 | 1.09 | 1.11 | 1.20 | 1.65 | 1.61 | 1.66 | 1.97 | 1.30 | 1.47 | 1.77 | 1.74 | 1.92 | 1.91 |
| 3.25 | 1.46 | 1.48 | 1.22 | 1.90 | 2.69 | 2.68 | 1.06 | 1.13 | 0.88 | 0.94 | 1.08 | 1.03 | 1.25 | 1.15 | 1.46 | 1.00 | 1.22 | 1.54 | 2.11 | 1.93 | 1.75 |
| 3.35 | 1.45 | 1.41 | 1.28 | 1.66 | 2.33 | 2.61 | 0.98 | 0.98 | 0.74 | 0.88 | 1.07 | 0.88 | 1.01 | 1.06 | 1.48 | 0.82 | 1.02 | 1.26 | 1.43 | 1.71 | 1.65 |
| 3.45 | 1.10 | 1.23 | 1.15 | 1.39 | 2.10 | 2.42 | 0.88 | 0.92 | 0.63 | 0.85 | 1.09 | 0.62 | 0.83 | 0.86 | 1.22 | 0.70 | 0.92 | 1.08 | 1.31 | 1.49 | 1.24 |
| 3.55 | 1.13 | 1.14 | 1.08 | 1.17 | 1.73 | 2.14 | 0.84 | 0.80 | 0.61 | 0.82 | 1.01 | 0.51 | 0.70 | 0.95 | 1.25 | 0.64 | 0.85 | 0.98 | 1.21 | 1.47 | 1.83 |
| 3.65 | 1.00 | 1.06 | 0.91 | 1.06 | 1.37 | 1.78 | 0.82 | 0.76 | 0.56 | 0.73 | 0.95 | 0.76 | 0.65 | 0.81 | 0.96 | 0.61 | 0.73 | 0.89 | 0.94 | 1.25 | 1.59 |
| 3.75 | 0.90 | 1.07 | 0.79 | 0.91 | 1.20 | 1.41 | 0.75 | 0.64 | 0.56 | 0.70 | 0.86 | 0.64 | 0.58 | 0.62 | 0.82 | 0.59 | 0.67 | 0.80 | 1.01 | 1.05 | 1.77 |
| 3.85 | 0.85 | 0.88 | 0.60 | 0.80 | 1.06 | 1.36 | 0.80 | 0.72 | 0.55 | 0.71 | 0.89 | 0.64 | 0.59 | 0.59 | 0.51 | 0.60 | 0.65 | 0.74 | 0.86 | 1.00 | 1.16 |
| 3.95 | 0.77 | 0.90 | 0.70 | 0.73 | 0.93 | 1.10 | 0.86 | 0.72 | 0.59 | 0.70 | 0.85 | 0.51 | 0.62 | 0.64 | 0.83 | 0.61 | 0.66 | 0.70 | 0.75 | 0.86 | 1.07 |
| 4.05 | 0.66 | 0.80 | 0.64 | 0.70 | 0.95 | 1.06 | 0.87 | 0.67 | 0.59 | 0.68 | 0.86 | 0.59 | 0.61 | 0.53 | 0.59 | 0.65 | 0.68 | 0.69 | 0.60 | 0.99 | 1.10 |
| 4.15 | 0.64 | 0.75 | 0.58 | 0.64 | 0.72 | 0.98 | 0.93 | 0.82 | 0.65 | 0.78 | 0.87 | 0.61 | 0.63 | 0.58 | 0.63 | 0.69 | 0.67 | 0.69 | 0.82 | 0.98 | 0.53 |
| 4.25 | 0.52 | 0.74 | 0.58 | 0.64 | 0.70 | 0.84 | 0.98 | 0.78 | 0.71 | 0.84 | 0.80 | 0.65 | 0.62 | 0.58 | 0.58 | 0.75 | 0.72 | 0.66 | 0.86 | 0.94 | 0.69 |
| 4.35 | 0.54 | 0.74 | 0.56 | 0.62 | 0.68 | 0.65 | 1.02 | 0.90 | 0.77 | 0.74 | 0.93 | 0.67 | 0.73 | 0.63 | 0.56 | 0.83 | 0.73 | 0.66 | 0.52 | 0.84 | 0.64 |
| 4.45 | 0.62 | 0.76 | 0.69 | 0.64 | 0.59 | 0.66 | 1.10 | 1.01 | 0.86 | 0.83 | 0.85 | 1.07 | 0.81 | 0.72 | 0.61 | 0.90 | 0.80 | 0.71 | 0.71 | 0.71 | 0.58 |
| 4.55 | 0.49 | 0.89 | 0.69 | 0.68 | 0.74 | 0.78 | 1.13 | 1.05 | 0.91 | 0.99 | 0.91 | 0.85 | 0.85 | 0.67 | 0.58 | 0.96 | 0.88 | 0.75 | 0.72 | 0.92 | 0.80 |
| 4.65 | 0.69 | 0.91 | 0.67 | 0.76 | 0.65 | 0.63 | 1.23 | 1.15 | 1.01 | 1.02 | 0.97 | 0.84 | 0.93 | 0.70 | 0.67 | 1.05 | 0.92 | 0.79 | 0.81 | 0.76 | 0.64 |
| 4.75 | 0.67 | 0.97 | 0.74 | 0.78 | 0.74 | 0.68 | 1.20 | 1.22 | 1.07 | 1.01 | 0.96 | 0.87 | 1.00 | 0.77 | 0.57 | 1.13 | 0.97 | 0.86 | 0.75 | 0.78 | 0.61 |
| 4.85 | 0.84 | 0.99 | 0.82 | 0.87 | 0.74 | 0.80 | 1.32 | 1.28 | 1.15 | 1.14 | 1.07 | 1.08 | 1.14 | 0.86 | 0.88 | 1.18 | 1.06 | 0.97 | 0.93 | 0.88 | 0.75 |
| 4.95 | 0.87 | 1.09 | 0.95 | 0.92 | 0.84 | 0.80 | 1.32 | 1.28 | 1.22 | 1.14 | 1.12 | 0.99 | 1.20 | 0.98 | 0.89 | 1.22 | 1.10 | 0.97 | 0.83 | 1.07 | 0.62 |
| 5.05 | 1.07 | 1.06 | 1.03 | 0.99 | 0.88 | 0.77 | 1.27 | 1.32 | 1.26 | 1.23 | 1.07 | 1.17 | 1.25 | 1.14 | 0.75 | 1.26 | 1.16 | 1.03 | 0.90 | 1.14 | 0.87 |
| 5.15 | 0.99 | 1.12 | 1.03 | 1.06 | 1.03 | 0.86 | 1.22 | 1.37 | 1.25 | 1.24 | 1.25 | 1.21 | 1.26 | 1.12 | 0.88 | 1.27 | 1.19 | 1.10 | 0.95 | 1.08 | 0.80 |
| 5.25 | 1.11 | 1.14 | 1.17 | 1.09 | 0.98 | 0.99 | 1.18 | 1.28 | 1.25 | 1.27 | 1.12 | 1.14 | 1.28 | 1.21 | 1.04 | 1.27 | 1.25 | 1.18 | 0.86 | 1.14 | 1.07 |
| 5.35 | 1.27 | 1.20 | 1.11 | 1.15 | 1.13 | 1.15 | 1.11 | 1.30 | 1.22 | 1.23 | 1.23 | 1.22 | 1.25 | 1.19 | 1.02 | 1.25 | 1.24 | 1.23 | 0.92 | 1.05 | 0.71 |
| 5.45 | 1.26 | 1.17 | 1.18 | 1.15 | 1.10 | 1.18 | 1.04 | 1.27 | 1.16 | 1.19 | 1.09 | 1.09 | 1.24 | 1.11 | 1.28 | 1.20 | 1.20 | 1.19 | 1.01 | 1.24 | 1.35 |
| 5.55 | 1.31 | 1.19 | 1.16 | 1.17 | 1.30 | 1.18 | 0.99 | 1.18 | 1.09 | 1.13 | 1.15 | 1.03 | 1.20 | 1.19 | 1.03 | 1.14 | 1.22 | 1.18 | 0.85 | 1.16 | 1.08 |
| 5.65 | 1.36 | 1.10 | 1.13 | 1.20 | 1.27 | 1.16 | 0.94 | 1.11 | 1.02 | 1.03 | 1.08 | 1.12 | 1.17 | 1.16 | 1.06 | 1.08 | 1.12 | 1.17 | 0.98 | 1.07 | 1.13 |
| 5.75 | 1.39 | 1.13 | 1.13 | 1.15 | 1.19 | 1.38 | 0.93 | 1.06 | 0.97 | 1.01 | 1.08 | 0.91 | 1.08 | 1.19 | 1.05 | 1.00 | 1.08 | 1.14 | 0.84 | 1.21 | 0.80 |
| 5.85 | 1.33 | 1.03 | 1.09 | 1.13 | 1.20 | 1.40 | 0.87 | 1.06 | 0.93 | 0.95 | 1.03 | 0.89 | 1.03 | 0.96 | 1.08 | 0.95 | 1.03 | 1.08 | 0.95 | 1.25 | 1.04 |
| 5.95 | 1.25 | 1.02 | 1.13 | 1.08 | 1.19 | 1.18 | 0.82 | 0.96 | 0.89 | 0.93 | 0.96 | 0.84 | 0.96 | 0.97 | 1.13 | 0.90 | 0.97 | 1.06 | 0.85 | 1.18 | 0.96 |

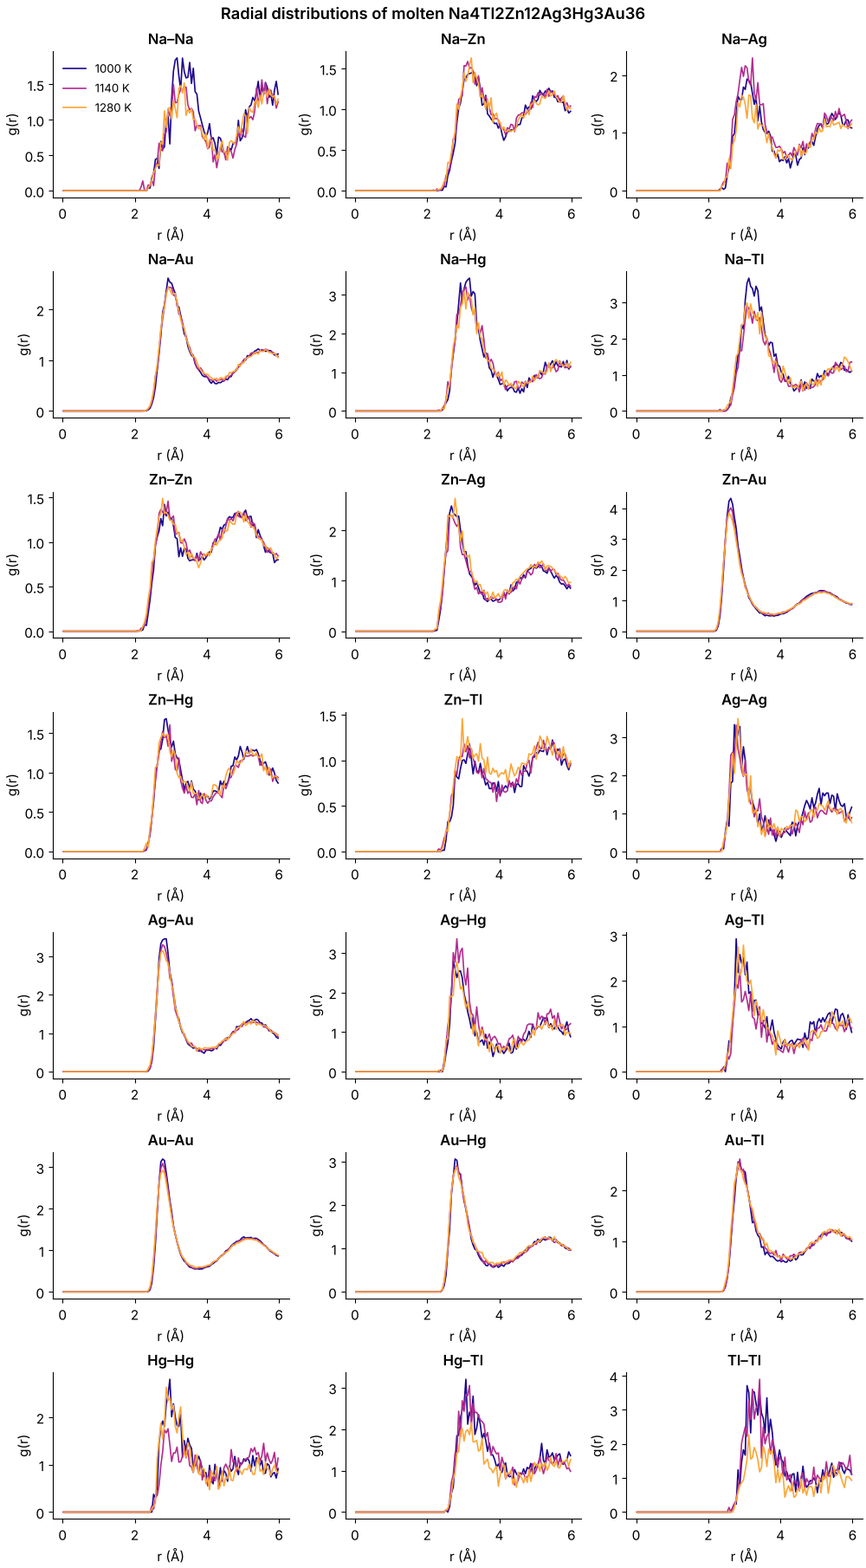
The radial distribution of each pair of elements in molten Na4Tl2Zn12Ag3Hg3Au36, at 1000, 1140 and 1280 K.

The number of neighbours is the integral of 4πr²ρ g(r) out to the minimum after the first peak, on the finer steps. A peak under 0.8 doesn't count, and a pair is left out unless g(r), smoothed, then falls to under 1 and under 0.6 of the peak within the range gathered.

| T (K) | Pair | Peak (Å) | Height | Minimum (Å) | Of the second round the first | Of the first round the second |
| --- | --- | --- | --- | --- | --- | --- |
| 1000 | Na–Na | 3.18 | 1.9 | 4.60 | 1.19 | 1.19 |
| 1140 | Na–Na | 3.38 | 1.5 | 4.30 | 0.82 | 0.82 |
| 1280 | Na–Na | 3.38 | 1.5 | 4.30 | 0.81 | 0.81 |
| 1000 | Na–Zn | 3.28 | 1.5 | 4.20 | 2.45 | 0.82 |
| 1140 | Na–Zn | 3.12 | 1.6 | 4.20 | 2.57 | 0.86 |
| 1280 | Na–Zn | 3.23 | 1.6 | 4.30 | 2.72 | 0.91 |
| 1000 | Na–Ag | 3.08 | 1.9 | 4.30 | 0.69 | 0.92 |
| 1140 | Na–Ag | 3.03 | 2.2 | 4.25 | 0.79 | 1.05 |
| 1280 | Na–Ag | 2.93 | 1.7 | 4.30 | 0.64 | 0.85 |
| 1000 | Na–Au | 2.93 | 2.6 | 4.30 | 10.00 | 1.11 |
| 1140 | Na–Au | 2.93 | 2.4 | 4.30 | 10.01 | 1.11 |
| 1280 | Na–Au | 2.93 | 2.4 | 4.35 | 10.27 | 1.14 |
| 1000 | Na–Hg | 3.18 | 3.4 | 4.60 | 1.19 | 1.59 |
| 1140 | Na–Hg | 3.08 | 3.2 | 4.25 | 1.06 | 1.42 |
| 1280 | Na–Hg | 3.03 | 3.1 | 4.45 | 1.11 | 1.48 |
| 1000 | Na–Tl | 3.12 | 3.7 | 4.45 | 0.88 | 1.76 |
| 1140 | Na–Tl | 3.08 | 2.9 | 4.55 | 0.75 | 1.51 |
| 1280 | Na–Tl | 3.08 | 3.0 | 4.45 | 0.78 | 1.56 |
| 1280 | Zn–Zn | 2.78 | 1.5 | 3.80 | 1.79 | 1.79 |
| 1000 | Zn–Ag | 2.68 | 2.5 | 3.90 | 0.60 | 2.40 |
| 1140 | Zn–Ag | 2.68 | 2.3 | 4.00 | 0.60 | 2.39 |
| 1280 | Zn–Ag | 2.78 | 2.6 | 3.80 | 0.59 | 2.36 |
| 1000 | Zn–Au | 2.62 | 4.3 | 3.80 | 8.19 | 2.73 |
| 1140 | Zn–Au | 2.62 | 4.0 | 3.85 | 8.12 | 2.71 |
| 1280 | Zn–Au | 2.58 | 3.8 | 3.85 | 7.91 | 2.64 |
| 1000 | Zn–Hg | 2.88 | 1.7 | 4.05 | 0.55 | 2.19 |
| 1140 | Zn–Hg | 2.98 | 1.6 | 4.10 | 0.52 | 2.07 |
| 1280 | Zn–Hg | 2.78 | 1.5 | 4.05 | 0.52 | 2.07 |
| 1140 | Zn–Tl | 3.03 | 1.2 | 3.95 | 0.28 | 1.66 |
| 1000 | Ag–Ag | 2.73 | 3.3 | 3.90 | 0.63 | 0.63 |
| 1140 | Ag–Ag | 2.78 | 3.3 | 4.05 | 0.64 | 0.64 |
| 1280 | Ag–Ag | 2.83 | 3.5 | 4.00 | 0.62 | 0.62 |
| 1000 | Ag–Au | 2.88 | 3.5 | 3.90 | 8.11 | 0.68 |
| 1140 | Ag–Au | 2.78 | 3.3 | 3.85 | 7.67 | 0.64 |
| 1280 | Ag–Au | 2.78 | 3.1 | 3.85 | 7.62 | 0.64 |
| 1000 | Ag–Hg | 2.73 | 2.8 | 4.10 | 0.64 | 0.64 |
| 1140 | Ag–Hg | 2.83 | 3.4 | 4.15 | 0.82 | 0.82 |
| 1280 | Ag–Hg | 2.83 | 2.8 | 4.05 | 0.63 | 0.63 |
| 1000 | Ag–Tl | 2.78 | 2.9 | 4.00 | 0.46 | 0.70 |
| 1140 | Ag–Tl | 2.88 | 2.2 | 4.05 | 0.38 | 0.56 |
| 1280 | Ag–Tl | 2.98 | 2.8 | 4.40 | 0.54 | 0.81 |
| 1000 | Au–Au | 2.78 | 3.2 | 3.80 | 6.72 | 6.72 |
| 1140 | Au–Au | 2.78 | 3.1 | 3.70 | 6.27 | 6.27 |
| 1280 | Au–Au | 2.78 | 2.9 | 3.75 | 6.35 | 6.35 |
| 1000 | Au–Hg | 2.78 | 3.1 | 3.90 | 0.61 | 7.34 |
| 1140 | Au–Hg | 2.83 | 2.9 | 3.85 | 0.60 | 7.18 |
| 1280 | Au–Hg | 2.83 | 2.9 | 3.90 | 0.62 | 7.43 |
| 1000 | Au–Tl | 2.83 | 2.6 | 4.15 | 0.46 | 8.26 |
| 1140 | Au–Tl | 2.88 | 2.6 | 4.25 | 0.50 | 9.03 |
| 1280 | Au–Tl | 2.83 | 2.5 | 4.30 | 0.52 | 9.35 |
| 1000 | Hg–Hg | 2.98 | 2.8 | 4.15 | 0.81 | 0.81 |
| 1140 | Hg–Hg | 2.93 | 1.8 | 4.35 | 0.68 | 0.68 |
| 1280 | Hg–Hg | 2.88 | 2.6 | 4.40 | 0.86 | 0.86 |
| 1000 | Hg–Tl | 3.08 | 3.2 | 4.35 | 0.73 | 1.09 |
| 1140 | Hg–Tl | 3.18 | 3.1 | 4.50 | 0.82 | 1.24 |
| 1280 | Hg–Tl | 3.23 | 2.2 | 4.50 | 0.62 | 0.93 |
| 1000 | Tl–Tl | 3.23 | 3.5 | 5.05 | 1.20 | 1.20 |
| 1140 | Tl–Tl | 3.43 | 3.9 | 4.45 | 0.87 | 0.87 |
| 1280 | Tl–Tl | 3.12 | 2.3 | 4.45 | 0.55 | 0.55 |

The same integral, out to about a covalent bond's length, shows bonds between elements that were given negative nominal charges, which those charges don't allow for. The crystal's are counted for as many atoms.

| T (K) | Pair | Within (Å) | Bonds in the box |
| --- | --- | --- | --- |
| crystal at rest | Au–Au | 3.10 | 864.0 |
| 1000 | Au–Au | 3.10 | 612.5 |
| 1140 | Au–Au | 3.10 | 593.2 |
| 1280 | Au–Au | 3.10 | 577.2 |

## Diffusion

The mean squared displacement of Na, in Å²:

| Time (ps) | 1000 K | 1140 K | 1280 K |
| --- | --- | --- | --- |
| 0.1 | 0.45 | 0.53 | 0.57 |
| 0.2 | 0.47 | 0.56 | 0.63 |
| 0.3 | 0.59 | 0.71 | 0.81 |
| 0.4 | 0.71 | 0.86 | 0.99 |
| 0.7 | 1.00 | 1.23 | 1.46 |
| 1.2 | 1.45 | 1.82 | 2.20 |
| 1.9 | 2.03 | 2.62 | 3.24 |
| 3.1 | 2.98 | 3.98 | 5.03 |
| 5.0 | 4.40 | 6.14 | 8.00 |
| 7.5 | 6.55 | 9.32 | 12.16 |
| 10.0 | 8.65 | 12.12 | 15.85 |
| 12.5 | 10.64 | 15.20 | 19.95 |
| 15.0 | 12.24 | 18.29 | 24.27 |
| 17.5 | 14.10 | 21.23 | 28.15 |
| 20.0 | 15.58 | 23.70 | 31.77 |

The mean squared displacement of Zn, in Å²:

| Time (ps) | 1000 K | 1140 K | 1280 K |
| --- | --- | --- | --- |
| 0.1 | 0.22 | 0.25 | 0.28 |
| 0.2 | 0.38 | 0.47 | 0.53 |
| 0.3 | 0.53 | 0.65 | 0.75 |
| 0.4 | 0.65 | 0.82 | 0.95 |
| 0.7 | 0.99 | 1.29 | 1.53 |
| 1.2 | 1.49 | 2.02 | 2.43 |
| 1.9 | 2.15 | 3.05 | 3.64 |
| 3.1 | 3.21 | 4.78 | 5.68 |
| 5.0 | 4.83 | 7.51 | 8.84 |
| 7.5 | 7.03 | 11.09 | 13.32 |
| 10.0 | 8.97 | 14.38 | 17.53 |
| 12.5 | 11.06 | 17.54 | 21.52 |
| 15.0 | 13.09 | 20.92 | 25.46 |
| 17.5 | 14.97 | 24.34 | 29.27 |
| 20.0 | 17.37 | 27.59 | 33.40 |

The mean squared displacement of Ag, in Å²:

| Time (ps) | 1000 K | 1140 K | 1280 K |
| --- | --- | --- | --- |
| 0.1 | 0.16 | 0.18 | 0.20 |
| 0.2 | 0.34 | 0.39 | 0.44 |
| 0.3 | 0.47 | 0.55 | 0.63 |
| 0.4 | 0.59 | 0.69 | 0.81 |
| 0.7 | 0.89 | 1.10 | 1.31 |
| 1.2 | 1.36 | 1.74 | 2.11 |
| 1.9 | 1.99 | 2.67 | 3.19 |
| 3.1 | 3.01 | 4.25 | 5.03 |
| 5.0 | 4.72 | 6.78 | 7.79 |
| 7.5 | 7.30 | 10.16 | 11.71 |
| 10.0 | 9.89 | 13.34 | 15.41 |
| 12.5 | 12.17 | 16.26 | 19.13 |
| 15.0 | 14.57 | 19.60 | 23.54 |
| 17.5 | 17.01 | 22.74 | 27.13 |
| 20.0 | 19.48 | 25.69 | 31.82 |

The mean squared displacement of Au, in Å²:

| Time (ps) | 1000 K | 1140 K | 1280 K |
| --- | --- | --- | --- |
| 0.1 | 0.10 | 0.11 | 0.13 |
| 0.2 | 0.26 | 0.30 | 0.34 |
| 0.3 | 0.41 | 0.48 | 0.54 |
| 0.4 | 0.54 | 0.64 | 0.73 |
| 0.7 | 0.86 | 1.05 | 1.25 |
| 1.2 | 1.32 | 1.68 | 2.06 |
| 1.9 | 1.91 | 2.55 | 3.17 |
| 3.1 | 2.91 | 3.98 | 5.07 |
| 5.0 | 4.47 | 6.25 | 8.07 |
| 7.5 | 6.64 | 9.21 | 12.32 |
| 10.0 | 8.62 | 12.03 | 16.32 |
| 12.5 | 10.53 | 14.69 | 20.43 |
| 15.0 | 12.40 | 17.62 | 24.88 |
| 17.5 | 14.26 | 20.39 | 29.12 |
| 20.0 | 16.18 | 23.13 | 33.25 |

The mean squared displacement of Hg, in Å²:

| Time (ps) | 1000 K | 1140 K | 1280 K |
| --- | --- | --- | --- |
| 0.1 | 0.10 | 0.12 | 0.13 |
| 0.2 | 0.29 | 0.33 | 0.35 |
| 0.3 | 0.47 | 0.54 | 0.58 |
| 0.4 | 0.63 | 0.73 | 0.80 |
| 0.7 | 1.03 | 1.21 | 1.37 |
| 1.2 | 1.59 | 1.93 | 2.25 |
| 1.9 | 2.28 | 2.93 | 3.49 |
| 3.1 | 3.42 | 4.68 | 5.68 |
| 5.0 | 5.19 | 7.66 | 9.03 |
| 7.5 | 7.54 | 11.64 | 13.60 |
| 10.0 | 9.60 | 15.49 | 17.72 |
| 12.5 | 11.80 | 19.12 | 22.35 |
| 15.0 | 13.98 | 23.16 | 26.86 |
| 17.5 | 16.14 | 26.08 | 31.50 |
| 20.0 | 17.96 | 29.89 | 35.67 |

The mean squared displacement of Tl, in Å²:

| Time (ps) | 1000 K | 1140 K | 1280 K |
| --- | --- | --- | --- |
| 0.1 | 0.10 | 0.12 | 0.12 |
| 0.2 | 0.30 | 0.33 | 0.36 |
| 0.3 | 0.48 | 0.54 | 0.58 |
| 0.4 | 0.63 | 0.72 | 0.79 |
| 0.7 | 0.99 | 1.18 | 1.34 |
| 1.2 | 1.49 | 1.84 | 2.23 |
| 1.9 | 2.13 | 2.76 | 3.45 |
| 3.1 | 3.25 | 4.17 | 5.58 |
| 5.0 | 5.04 | 6.39 | 8.74 |
| 7.5 | 7.52 | 9.46 | 12.73 |
| 10.0 | 10.15 | 12.35 | 16.51 |
| 12.5 | 11.83 | 15.17 | 20.00 |
| 15.0 | 14.32 | 17.69 | 23.41 |
| 17.5 | 16.32 | 20.23 | 26.79 |
| 20.0 | 18.97 | 22.72 | 27.68 |

D is a sixth of the slope between a tenth and four tenths of the run, with an error from resampling the atoms. The table has it in 10⁻⁵ cm²/s, which is a tenth of an Å²/ps.

| Element | 1000 K | 1140 K | 1280 K |
| --- | --- | --- | --- |
| Na | 1.24 ± 0.12 | 1.96 ± 0.20 | 2.65 ± 0.30 |
| Zn | 1.37 ± 0.08 | 2.22 ± 0.14 | 2.69 ± 0.18 |
| Ag | 1.62 ± 0.28 | 2.09 ± 0.30 | 2.64 ± 0.42 |
| Au | 1.29 ± 0.05 | 1.87 ± 0.07 | 2.79 ± 0.10 |
| Hg | 1.42 ± 0.13 | 2.45 ± 0.31 | 2.96 ± 0.42 |
| Tl | 1.51 ± 0.22 | 1.80 ± 0.28 | 2.18 ± 0.31 |

## Viscosity

The viscosity is V/kT times the integral of a shear stress's correlation with itself. Five independent shear stresses were followed, each in two halves of the run, and the error is the standard error of those ten. The table has the integral in mPa s against its upper limit.

| Limit (ps) | 1000 K | 1140 K | 1280 K |
| --- | --- | --- | --- |
| 0.2 | 2.90 ± 0.11 | 3.02 ± 0.13 | 2.47 ± 0.12 |
| 0.4 | 3.80 ± 0.13 | 3.83 ± 0.23 | 2.90 ± 0.20 |
| 0.6 | 4.15 ± 0.21 | 4.29 ± 0.34 | 3.19 ± 0.21 |
| 0.8 | 4.27 ± 0.34 | 4.71 ± 0.44 | 3.31 ± 0.27 |
| 1.0 | 4.40 ± 0.44 | 4.85 ± 0.53 | 3.26 ± 0.30 |
| 1.2 | 4.44 ± 0.51 | 4.86 ± 0.65 | 3.21 ± 0.35 |
| 1.4 | 4.42 ± 0.57 | 4.83 ± 0.79 | 3.21 ± 0.40 |
| 1.6 | 4.35 ± 0.63 | 4.84 ± 0.89 | 3.38 ± 0.45 |
| 1.8 | 4.31 ± 0.66 | 5.03 ± 1.01 | 3.48 ± 0.60 |
| 2.0 | 4.26 ± 0.73 | 5.03 ± 1.10 | 3.49 ± 0.66 |
| 2.2 | 4.27 ± 0.78 | 5.12 ± 1.19 | 3.45 ± 0.70 |
| 2.4 | 4.36 ± 0.81 | 5.20 ± 1.23 | 3.39 ± 0.77 |
| 2.6 | 4.42 ± 0.80 | 5.17 ± 1.30 | 3.42 ± 0.82 |
| 2.8 | 4.37 ± 0.84 | 5.42 ± 1.37 | 3.33 ± 0.81 |
| 3.0 | 4.24 ± 0.89 | 5.68 ± 1.49 | 3.19 ± 0.83 |
| 3.2 | 4.12 ± 0.98 | 5.84 ± 1.53 | 3.04 ± 0.87 |
| 3.4 | 4.02 ± 1.05 | 6.03 ± 1.56 | 2.87 ± 0.91 |
| 3.6 | 4.20 ± 1.11 | 6.19 ± 1.58 | 2.92 ± 1.01 |
| 3.8 | 4.33 ± 1.14 | 6.20 ± 1.63 | 2.93 ± 1.06 |
| 4.0 | 4.38 ± 1.17 | 5.98 ± 1.74 | 3.00 ± 1.08 |

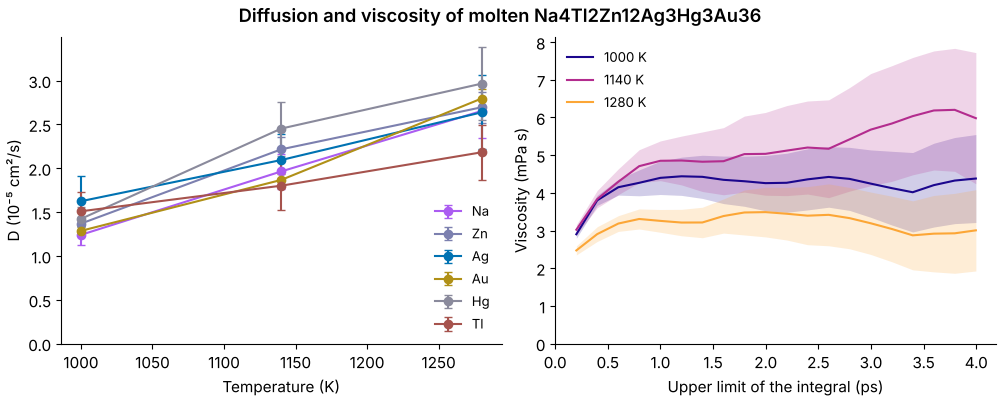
Each element's diffusion coefficient in molten Na4Tl2Zn12Ag3Hg3Au36 against temperature (left), and the Green–Kubo integral of its shear stress with its standard error (right). Its noise grows with the limit, so a viscosity is read from the first stretch that rises by under 15%, if there is one, and leaves out any later drift.

Noise grows with the limit, so the value taken is the mean over the first stretch, from 0.6, 1, 1.4 or 2 ps to twice that, in which the integral rises by under 15%. Half that stretch's change is added to its error in quadrature. Failing such a stretch the last is used, and gives only a lower limit if the rise is larger than the error. At 1000 K it is 4.31 ± 0.40 mPa s, from 0.6 to 1.2 ps. At 1140 K it is 4.68 ± 0.56 mPa s, from 0.6 to 1.2 ps. At 1280 K it is 3.24 ± 0.28 mPa s, from 0.6 to 1.2 ps.
